# Charges and bonding: Ga2Ir3Pb3O12, polymorph F1

The nominal charges in Ga2Ir3Pb3O12 are Ga +3, Ir +4, Pb +2 and O -2.

Values are for ordering F1-1 (P1) alone. It stands for 100% of this polymorph's weight at 300 K, which includes any orderings that have no DFT of their own.

Bader's analysis divides space at the surfaces across which the electron density has no gradient, so that each nucleus has a basin. The basins were found in the density of all electrons, rebuilt from the projector-augmented waves, with the weights of Yu and Trinkle in critic2. The smooth valence density was then added up in them, since a grid can't resolve the cusps at the nuclei.

The cell has 20 atoms, and these vectors in Å, which fix the axes x, y and z and all fractional coordinates: a₁ = (5.6236, 0.0080, 0.0008); a₂ = (-1.8697, 6.9942, 0.0089); a₃ = (-0.4657, -3.7646, 6.1982). The density is that of r²SCAN+rVV10 in VASP at 600 eV, on a 6×6×6 mesh of k-points, and is tabulated on a grid of 96×128×128 points. No Hubbard U is added. The spins are parallel, as in the relaxation, which need not be the lowest order.

```
       N       E                     dE             d eps       ncg     rms          rms(c)
DAV:   1     0.468214459784E+04    0.46821E+04   -0.10311E+05 71952   0.298E+03
DAV:   2     0.854090182609E+03   -0.38281E+04   -0.35779E+04 68232   0.126E+03
DAV:   3    -0.308508575924E+03   -0.11626E+04   -0.10930E+04 70296   0.621E+02
DAV:   4    -0.529596228076E+03   -0.22109E+03   -0.21279E+03 93816   0.337E+02
DAV:   5    -0.546078878484E+03   -0.16483E+02   -0.15724E+02 97520   0.881E+01
DAV:   6    -0.547288187361E+03   -0.12093E+01   -0.11591E+01104896   0.195E+01    0.965E+01
DAV:   7    -0.443221864413E+03    0.10407E+03   -0.55849E+01 87848   0.446E+01    0.715E+01
DAV:   8    -0.441699815109E+03    0.15220E+01   -0.40335E+01102312   0.310E+01    0.538E+01
DAV:   9    -0.441469180313E+03    0.23063E+00   -0.30980E+00 87544   0.104E+01    0.428E+01
DAV:  10    -0.441927227890E+03   -0.45805E+00   -0.39091E+00 92680   0.140E+01    0.125E+01
DAV:  11    -0.441587545922E+03    0.33968E+00   -0.10060E+01 87528   0.971E+00    0.757E+00
DAV:  12    -0.441426462468E+03    0.16108E+00   -0.44361E-01 93392   0.433E+00    0.541E+00
DAV:  13    -0.441314006977E+03    0.11246E+00   -0.28212E-01100832   0.351E+00    0.199E+00
DAV:  14    -0.441322024820E+03   -0.80178E-02   -0.42182E-02 88896   0.124E+00    0.170E+00
DAV:  15    -0.441315569850E+03    0.64550E-02   -0.39254E-02 95720   0.115E+00    0.959E-01
DAV:  16    -0.441317318242E+03   -0.17484E-02   -0.18860E-02 89320   0.691E-01    0.828E-01
DAV:  17    -0.441316069455E+03    0.12488E-02   -0.35204E-03100704   0.366E-01    0.675E-01
DAV:  18    -0.441314840709E+03    0.12287E-02   -0.39064E-03101040   0.312E-01    0.293E-01
DAV:  19    -0.441314771301E+03    0.69408E-04   -0.12342E-03 99696   0.295E-01    0.211E-01
DAV:  20    -0.441314646318E+03    0.12498E-03   -0.22117E-04 97288   0.813E-02    0.160E-01
DAV:  21    -0.441314532693E+03    0.11362E-03   -0.60331E-05 73736   0.601E-02    0.101E-01
DAV:  22    -0.441314480651E+03    0.52042E-04   -0.59961E-05 72288   0.617E-02    0.548E-02
DAV:  23    -0.441314373269E+03    0.10738E-03   -0.36752E-05 65144   0.382E-02    0.405E-02
DAV:  24    -0.441314446735E+03   -0.73466E-04   -0.71080E-06 43760   0.278E-02    0.420E-02
DAV:  25    -0.441314540812E+03   -0.94077E-04   -0.18245E-05 46192   0.267E-02    0.132E-01
DAV:  26    -0.441314515488E+03    0.25324E-04   -0.78325E-06 44456   0.234E-02    0.104E-01
DAV:  27    -0.441314420089E+03    0.95400E-04   -0.67823E-05 62440   0.440E-02    0.317E-02
DAV:  28    -0.441314426384E+03   -0.62949E-05   -0.82470E-06 43520   0.227E-02    0.312E-02
DAV:  29    -0.441314424156E+03    0.22278E-05   -0.31409E-06 40856   0.193E-02
   1 F= -.44131442E+03 E0= -.44129947E+03  d E =-.299038E-01  mag=    -0.1188
```

This is critic2's table, with the atoms in order of atomic number. Volumes are in bohr³, each of 0.14818 Å³. The last column has the valence electrons in each basin, and the columns cp, ncp and mult, which label the sites, aren't used. Nor are Pop and Lap, the sums of the whole density and its Laplacian, which the cusps spoil.

```
* Integrated atomic properties
# Integrable properties 1 to 4
# Id   cp   ncp   Name  Z   mult     Volume            Pop             Lap          electrons
  1    1    1      O    8   --   7.34548539E+01  9.08779056E+00 -3.58287309E-01  7.10139200E+00
  2    2    2      O    8   --   8.02483488E+01  9.14459571E+00 -1.25764833E+00  7.12832856E+00
  3    3    3      O    8   --   7.80367835E+01  9.20404664E+00 -4.02895819E+00  7.19358756E+00
  4    4    4      O    8   --   7.53818535E+01  9.11530044E+00  7.58739556E-01  7.08742246E+00
  5    5    5      O    8   --   8.44611180E+01  9.20143186E+00  5.74632271E-01  7.21722989E+00
  6    6    6      O    8   --   8.22602669E+01  9.17272815E+00 -7.30785371E-01  7.18708082E+00
  7    7    7      O    8   --   7.02506359E+01  9.07312187E+00  1.07797312E+01  7.08749929E+00
  8    8    8      O    8   --   7.16030776E+01  9.00153682E+00 -1.42588065E+00  7.00965444E+00
  9    9    9      O    8   --   7.51609282E+01  9.10553310E+00 -8.55532743E-01  7.09812539E+00
  10   10   10     O    8   --   7.45252781E+01  9.02408161E+00  1.37600060E+00  7.00612313E+00
  11   11   11     O    8   --   7.55731174E+01  9.04956506E+00  4.03448421E-01  7.05870110E+00
  12   12   12     O    8   --   7.28536984E+01  8.98574131E+00  2.07485375E+01  6.96769820E+00
  13   13   13     Ga   31  --   5.24756543E+01  2.81830302E+01 -9.13935283E-01  1.10555903E+01
  14   14   14     Ga   31  --   5.41421583E+01  2.84337851E+01  1.61821986E+00  1.10692028E+01
  15   15   15     Ir   77  --   9.77041634E+01  7.50014318E+01 -1.47779028E-01  1.56833593E+01
  16   16   16     Ir   77  --   8.36026216E+01  7.20580875E+01  1.35188469E+00  1.52795777E+01
  17   17   17     Ir   77  --   8.41541168E+01  7.43286696E+01 -6.61997636E-02  1.52709700E+01
  18   18   18     Pb   82  --   1.17520147E+02  7.98315398E+01  7.12035734E+00  1.44535955E+01
  19   19   19     Pb   82  --   1.14186249E+02  7.53761313E+01 -3.72609155E-02  1.44512025E+01
  20   20   20     Pb   82  --   1.29557643E+02  8.35281266E+01 -3.49092838E+01  1.45936588E+01
------------------------------------------------------------------------------------------------
  Sum                            1.64715271E+03  6.25906275E+02 -1.14454224E-10  1.97000000E+02
```

critic2 took 3.4 s, reading the grids included, with 16 threads (AMD EPYC).

The basins hold 197.000 of the cell's 197 valence electrons, and fill 244.08 of its 244.08 Å³. An atom's charge is the valence count that the calculation gives it, less the electrons N in its basin. Its radius is that of a sphere of the basin's volume.

The moments are sums of VASP's spin density in soft-edged spheres round the atoms, as large as can be without overlapping. They miss the spin between the spheres, so they can lie below VASP's projected moments.

| Site | Atoms | Fractional position | Valence | N | Charge (e) | Volume (Å³) | Radius (Å) | Moment in a sphere (μB) |
| --- | --- | --- | --- | --- | --- | --- | --- | --- |
| Ga1 | 1 | 0.028 0.525 0.717 | 13 | 11.056 | +1.944 | 7.78 | 1.23 | 0.00 |
| Ga2 | 1 | 0.987 0.012 0.207 | 13 | 11.069 | +1.931 | 8.02 | 1.24 | 0.00 |
| Ir1 | 1 | 0.500 0.981 0.497 | 17 | 15.683 | +1.317 | 14.48 | 1.51 | -0.01 |
| Ir2 | 1 | 0.494 0.474 0.489 | 17 | 15.280 | +1.720 | 12.39 | 1.44 | -0.02 |
| Ir3 | 1 | 0.479 0.980 0.993 | 17 | 15.271 | +1.729 | 12.47 | 1.44 | -0.02 |
| Pb1 | 1 | 0.980 0.488 0.229 | 16 | 14.454 | +1.546 | 17.41 | 1.61 | 0.00 |
| Pb2 | 1 | 0.943 0.007 0.676 | 16 | 14.451 | +1.549 | 16.92 | 1.59 | 0.00 |
| Pb3 | 1 | 0.513 0.493 0.976 | 16 | 14.594 | +1.406 | 19.20 | 1.66 | 0.00 |
| O1 | 1 | 0.861 0.634 0.566 | 6 | 7.101 | -1.101 | 10.88 | 1.37 | 0.00 |
| O2 | 1 | 0.126 0.916 0.378 | 6 | 7.128 | -1.128 | 11.89 | 1.42 | 0.00 |
| O3 | 1 | 0.113 0.325 0.429 | 6 | 7.194 | -1.194 | 11.56 | 1.40 | 0.00 |
| O4 | 1 | 0.627 0.922 0.217 | 6 | 7.087 | -1.087 | 11.17 | 1.39 | 0.00 |
| O5 | 1 | 0.099 0.395 0.878 | 6 | 7.217 | -1.217 | 12.52 | 1.44 | 0.00 |
| O6 | 1 | 0.110 0.830 0.972 | 6 | 7.187 | -1.187 | 12.19 | 1.43 | 0.00 |
| O7 | 1 | 0.421 0.660 0.774 | 6 | 7.088 | -1.088 | 10.41 | 1.35 | 0.00 |
| O8 | 1 | 0.400 0.651 0.368 | 6 | 7.010 | -1.010 | 10.61 | 1.36 | 0.00 |
| O9 | 1 | 0.845 0.091 0.007 | 6 | 7.098 | -1.098 | 11.14 | 1.39 | 0.00 |
| O10 | 1 | 0.362 0.047 0.766 | 6 | 7.006 | -1.006 | 11.04 | 1.38 | 0.00 |
| O11 | 1 | 0.629 0.318 0.617 | 6 | 7.059 | -1.059 | 11.20 | 1.39 | -0.01 |
| O12 | 1 | 0.510 0.286 0.194 | 6 | 6.968 | -0.968 | 10.80 | 1.37 | -0.02 |

For an error bar the charges were found again in r²SCAN with lighter settings: 500 eV, a 5×4×4 mesh, a grid of 80×100×100 points and no rVV10.

```
* Integrated atomic properties
# Integrable properties 1 to 4
# Id   cp   ncp   Name  Z   mult     Volume            Pop             Lap          electrons
  1    1    1      O    8   --   7.34353672E+01  9.08674524E+00  3.23479449E-01  7.10218794E+00
  2    2    2      O    8   --   8.01724517E+01  9.13135445E+00 -1.82052201E+00  7.12829494E+00
  3    3    3      O    8   --   7.80032663E+01  9.18849277E+00 -3.61156239E+00  7.19371890E+00
  4    4    4      O    8   --   7.52609143E+01  9.08603281E+00 -2.20989228E+00  7.08683669E+00
  5    5    5      O    8   --   8.43216209E+01  9.21457070E+00  3.97955189E-01  7.21630951E+00
  6    6    6      O    8   --   8.23210139E+01  9.24059814E+00  2.92658393E+00  7.18761731E+00
  7    7    7      O    8   --   7.00739755E+01  9.06103542E+00  9.20488948E+00  7.08632095E+00
  8    8    8      O    8   --   7.14889985E+01  9.04040574E+00  4.14523002E+00  7.00894531E+00
  9    9    9      O    8   --   7.51709967E+01  9.06848743E+00  1.63021835E+00  7.09952563E+00
  10   10   10     O    8   --   7.44393774E+01  9.02392455E+00 -6.45858454E-01  7.00594145E+00
  11   11   11     O    8   --   7.55037442E+01  9.04397012E+00 -2.49100112E+00  7.05862387E+00
  12   12   12     O    8   --   7.26909204E+01  8.94233976E+00 -4.13678713E-01  6.96534336E+00
  13   13   13     Ga   31  --   5.26752109E+01  2.77372769E+01 -5.22831992E-02  1.10588789E+01
  14   14   14     Ga   31  --   5.43569371E+01  2.85778617E+01 -9.45383403E-01  1.10737907E+01
  15   15   15     Ir   77  --   9.77640557E+01  7.71863716E+01  2.75744222E+00  1.56814410E+01
  16   16   16     Ir   77  --   8.37586535E+01  6.96950257E+01 -1.02869246E-01  1.52808748E+01
  17   17   17     Ir   77  --   8.42179989E+01  7.44276925E+01 -2.82088904E+00  1.52708074E+01
  18   18   18     Pb   82  --   1.17594972E+02  7.68661762E+01  4.95694527E-01  1.44518044E+01
  19   19   19     Pb   82  --   1.14302718E+02  7.42078997E+01  5.32869894E-01  1.44501296E+01
  20   20   20     Pb   82  --   1.29599521E+02  7.58296339E+01 -7.30042321E+00  1.45926072E+01
------------------------------------------------------------------------------------------------
  Sum                            1.64715271E+03  6.13655895E+02 -3.09459125E-11  1.97000000E+02
```

critic2 took 1.6 s, reading the grids included, with 16 threads (AMD EPYC).

The error bar is the size of the change in each element's mean. It covers the settings, but neither the functional nor the choice of how to divide space.

| Element | First run (e) | Lighter settings (e) | ± |
| --- | --- | --- | --- |
| Ga | +1.938 | +1.934 | 0.004 |
| Ir | +1.589 | +1.589 | 0.000 |
| Pb | +1.500 | +1.502 | 0.001 |
| O | -1.095 | -1.095 | 0.000 |

Hirshfeld's rule divides space otherwise. It shares the density at each point among the atoms in proportion to their free, neutral densities, and usually gives smaller charges. Here it was applied to the smooth valence density of the first run.

```
* Integrated atomic properties
# Integrable properties 1 to 4
# Id   cp   ncp   Name  Z   mult     Volume            Pop             Lap          electrons
  1    1    1      O    8   --   4.91215308E+01  8.26038448E+00 -2.25278778E+00  6.26601778E+00
  2    2    2      O    8   --   5.21440248E+01  8.31688124E+00 -2.21385108E+00  6.29402141E+00
  3    3    3      O    8   --   5.01089356E+01  8.30772654E+00 -2.33566259E+00  6.29052316E+00
  4    4    4      O    8   --   4.98281891E+01  8.27599094E+00 -2.24790474E+00  6.24183335E+00
  5    5    5      O    8   --   5.31814838E+01  8.32802132E+00 -2.32867697E+00  6.33633086E+00
  6    6    6      O    8   --   5.26242987E+01  8.30741832E+00 -2.18458660E+00  6.31488511E+00
  7    7    7      O    8   --   4.70515143E+01  8.23212642E+00 -2.27795501E+00  6.23891955E+00
  8    8    8      O    8   --   4.88811372E+01  8.22712119E+00 -2.17652916E+00  6.22787367E+00
  9    9    9      O    8   --   4.99658066E+01  8.28712439E+00 -2.24417852E+00  6.27229017E+00
  10   10   10     O    8   --   5.04818113E+01  8.25371207E+00 -2.16445082E+00  6.22945083E+00
  11   11   11     O    8   --   5.03964045E+01  8.24001706E+00 -2.22322883E+00  6.24318192E+00
  12   12   12     O    8   --   4.95980973E+01  8.23793847E+00 -2.07272183E+00  6.21193494E+00
  13   13   13     Ga   31  --   1.01266956E+02  2.96816890E+01  3.79611153E+00  1.25614161E+01
  14   14   14     Ga   31  --   1.04288370E+02  2.99297992E+01  3.65422223E+00  1.25738115E+01
  15   15   15     Ir   77  --   1.26671241E+02  7.60832964E+01  2.75126107E+00  1.67753072E+01
  16   16   16     Ir   77  --   1.18260859E+02  7.34461571E+01  3.42795578E+00  1.66851471E+01
  17   17   17     Ir   77  --   1.20069675E+02  7.57151823E+01  3.45166772E+00  1.66746227E+01
  18   18   18     Pb   82  --   1.56387664E+02  8.08849859E+01  3.29739399E+00  1.55148124E+01
  19   19   19     Pb   82  --   1.53496089E+02  7.64320019E+01  3.34077832E+00  1.55170835E+01
  20   20   20     Pb   82  --   1.63328625E+02  8.44587008E+01  3.00314327E+00  1.55305364E+01
------------------------------------------------------------------------------------------------
  Sum                            1.64715271E+03  6.25906275E+02 -9.54263335E-11  1.97000000E+02
```

critic2 took 12.6 s, reading the grids included, with 16 threads (AMD EPYC).

| Element | Valence | Mean N | Hirshfeld charge (e) | Bader charge (e) |
| --- | --- | --- | --- | --- |
| Ga | 13 | 12.568 | +0.432 | +1.938 |
| Ir | 17 | 16.712 | +0.288 | +1.589 |
| Pb | 16 | 15.521 | +0.479 | +1.500 |
| O | 6 | 6.264 | -0.264 | -1.095 |

The nominal charges are oxidation states that were assumed with the composition, and not calculated, so they need not be this structure's. Against them the mean Bader charges are Ga +1.94 for +3 (65%), Ir +1.59 for +4 (40%), Pb +1.50 for +2 (75%) and O -1.10 for -2 (55%).

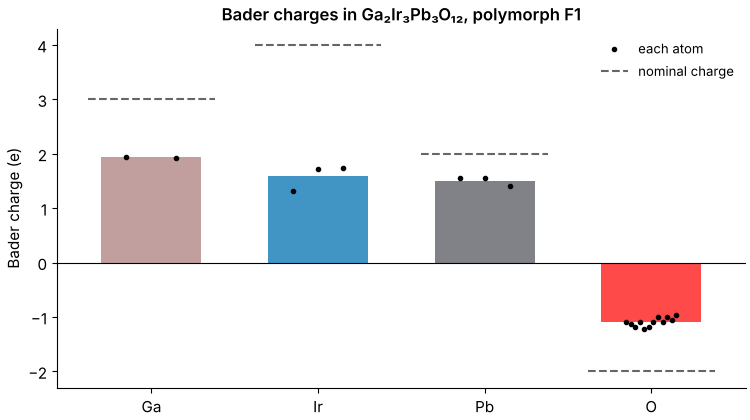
The Bader charge of each atom (dots) and each element's mean (bars), with the assumed nominal charges (dashed).

Neighbours are pairs with no third atom in the sphere that they span, and within 1.2 times either atom's nearest distance, with each distance scaled by the two covalent radii. A contact with under a fifth of the density of the densest one between the same elements is left out, as is one whose line dips twice. Along each pair's straight line the density of all electrons was interpolated, and its least value found. That lies close to the bond critical point of an unbent bond. It is low where closed shells touch, and higher where electrons are shared. Its place divides the distance into two radii.

| Pair | Distance (Å) | In the cell | Least density (e/Å³) | First radius (Å) | Second radius (Å) |
| --- | --- | --- | --- | --- | --- |
| Ir3–O12 | 1.928 | 1 | 0.998 | 1.00 | 0.93 |
| Ir2–O12 | 1.935 | 1 | 0.982 | 1.01 | 0.93 |
| Ir2–O1 | 1.977 | 1 | 0.899 | 1.03 | 0.95 |
| Ir3–O9 | 1.981 | 1 | 0.895 | 1.03 | 0.95 |
| Ir2–O7 | 1.989 | 1 | 0.865 | 1.03 | 0.95 |
| Ir1–O8 | 1.994 | 1 | 0.853 | 1.04 | 0.96 |
| Ir3–O7 | 1.999 | 1 | 0.839 | 1.04 | 0.96 |
| Ir2–O11 | 2.017 | 1 | 0.834 | 1.05 | 0.97 |
| Ir2–O8 | 2.021 | 1 | 0.802 | 1.05 | 0.97 |
| Ir1–O10 | 2.034 | 1 | 0.783 | 1.06 | 0.98 |
| Ir3–O6 | 2.037 | 1 | 0.784 | 1.06 | 0.98 |
| Ir3–O10 | 2.040 | 1 | 0.767 | 1.06 | 0.98 |
| Ir2–O3 | 2.046 | 1 | 0.763 | 1.06 | 0.98 |
| Ir1–O11 | 2.048 | 1 | 0.749 | 1.06 | 0.98 |
| Ir3–O4 | 2.050 | 1 | 0.759 | 1.07 | 0.98 |
| Ir1–O2 | 2.062 | 1 | 0.741 | 1.07 | 0.99 |
| Ir1–O4 | 2.083 | 1 | 0.683 | 1.06 | 1.02 |
| Ga2–O6 | 1.894 | 1 | 0.737 | 0.91 | 0.98 |
| Ga1–O5 | 1.900 | 1 | 0.732 | 0.91 | 0.99 |
| Ga2–O2 | 1.901 | 1 | 0.731 | 0.91 | 0.99 |
| Ga2–O3 | 1.931 | 1 | 0.677 | 0.93 | 1.00 |
| Ga1–O1 | 1.947 | 1 | 0.662 | 0.93 | 1.01 |
| Ga2–O4 | 1.980 | 1 | 0.616 | 0.95 | 1.03 |
| Ga1–O6 | 1.984 | 1 | 0.592 | 0.95 | 1.03 |
| Ga2–O9 | 1.992 | 1 | 0.597 | 0.96 | 1.04 |
| Ga1–O3 | 2.066 | 1 | 0.494 | 0.99 | 1.07 |
| Ga1–O7 | 2.095 | 1 | 0.469 | 1.01 | 1.09 |
| Ga1–O11 | 2.199 | 1 | 0.376 | 1.03 | 1.17 |
| Ir1–Pb2 | 2.647 | 1 | 0.490 | 1.27 | 1.38 |
| Pb3–O5 | 2.205 | 1 | 0.577 | 1.17 | 1.04 |
| Pb1–O8 | 2.258 | 1 | 0.522 | 1.20 | 1.06 |
| Pb2–O10 | 2.311 | 1 | 0.470 | 1.22 | 1.09 |
| Pb2–O5 | 2.321 | 1 | 0.442 | 1.23 | 1.09 |
| Pb2–O1 | 2.321 | 1 | 0.442 | 1.23 | 1.09 |
| Pb2–O9 | 2.327 | 1 | 0.439 | 1.23 | 1.09 |
| Pb2–O2 | 2.334 | 1 | 0.441 | 1.24 | 1.10 |
| Pb1–O1 | 2.373 | 1 | 0.406 | 1.26 | 1.12 |
| Pb1–O9 | 2.385 | 1 | 0.397 | 1.26 | 1.12 |
| Pb3–O7 | 2.410 | 1 | 0.371 | 1.28 | 1.13 |
| Pb1–O3 | 2.453 | 1 | 0.342 | 1.30 | 1.15 |
| Pb1–O5 | 2.494 | 1 | 0.306 | 1.32 | 1.17 |
| Pb3–O11 | 2.510 | 1 | 0.304 | 1.33 | 1.18 |
| Pb3–O4 | 2.585 | 1 | 0.261 | 1.37 | 1.21 |
| Pb1–O12 | 2.596 | 1 | 0.263 | 1.40 | 1.19 |
| Pb1–O2 | 2.607 | 1 | 0.251 | 1.38 | 1.23 |
| Pb1–Pb3 | 3.130 | 1 | 0.204 | 1.56 | 1.56 |

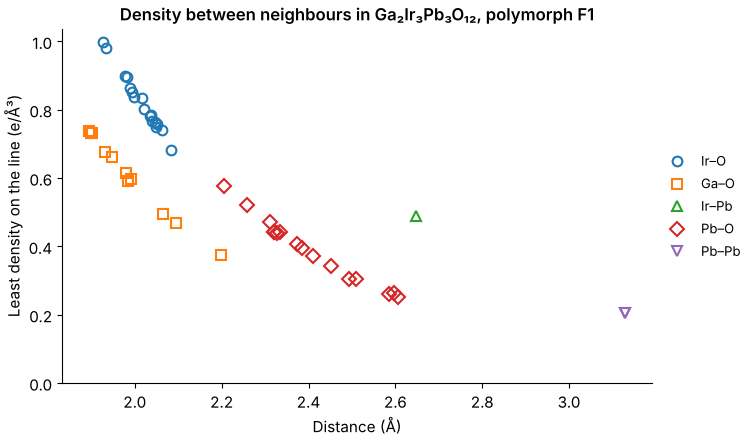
The least electron density on the straight line between each pair of neighbours, against their distance.

This is the density in e/Å³ along the densest contact of each pair of elements, against the share of the way from the first atom to the second.

| Share | Ir–O, 1.93 Å | Ga–O, 1.89 Å | Ir–Pb, 2.65 Å | Pb–O, 2.21 Å | Pb–Pb, 3.13 Å |
| --- | --- | --- | --- | --- | --- |
| 0.15 | 101 | 50.4 | 25 | 49.7 | 16.7 |
| 0.20 | 28.3 | 23.2 | 8.94 | 20 | 6.25 |
| 0.25 | 12.3 | 9.44 | 3.83 | 10.2 | 2.35 |
| 0.30 | 6.46 | 3.91 | 1.73 | 4.95 | 1.01 |
| 0.35 | 3.46 | 1.81 | 0.919 | 2.43 | 0.521 |
| 0.40 | 1.95 | 1.03 | 0.615 | 1.29 | 0.314 |
| 0.45 | 1.26 | 0.766 | 0.506 | 0.79 | 0.226 |
| 0.50 | 1.02 | 0.747 | 0.495 | 0.602 | 0.204 |
| 0.55 | 1.03 | 0.874 | 0.561 | 0.587 | 0.235 |
| 0.60 | 1.23 | 1.16 | 0.731 | 0.709 | 0.332 |
| 0.65 | 1.65 | 1.63 | 1.14 | 1 | 0.547 |
| 0.70 | 2.32 | 2.35 | 2.18 | 1.54 | 1.04 |
| 0.75 | 3.35 | 3.44 | 4.92 | 2.45 | 2.36 |
| 0.80 | 4.77 | 4.9 | 11.7 | 3.88 | 6.24 |
| 0.85 | 6.55 | 6.75 | 26.8 | 5.81 | 16.7 |

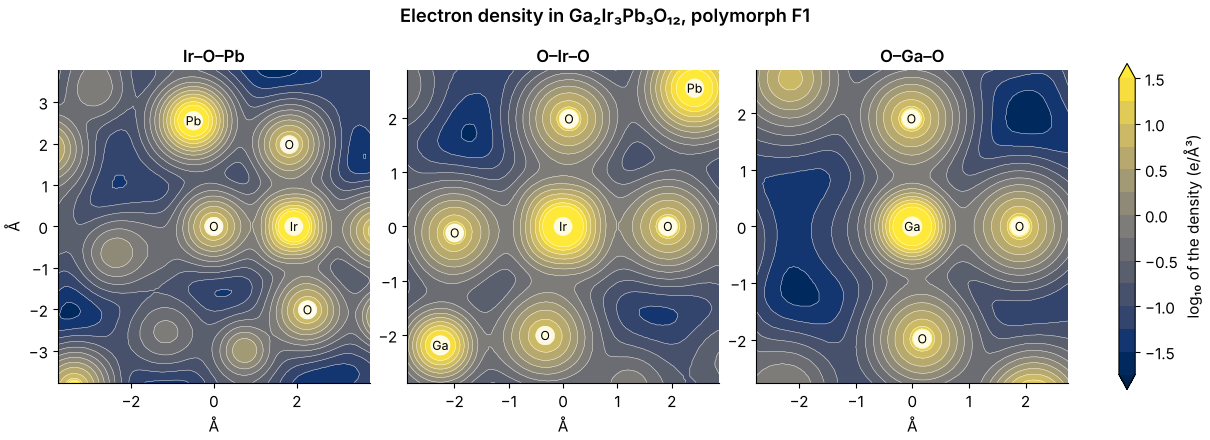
The density of all electrons in planes through Ir–O–Pb, O–Ir–O and O–Ga–O, with contours a quarter of a decade apart. Atoms within 0.35 Å of a plane are labelled.

The electron localisation function, ELF, is near 1 where electrons pair, 0.5 in a uniform gas, and near 0 between closed shells. It was found from the smooth valence orbitals, as the mean of the two spins', on a grid of 36×48×48 points, so it is only qualitative near a nucleus, and means nothing inside the cores. These are its values along the same lines.

| Share | Ir–O | Ga–O | Ir–Pb | Pb–O | Pb–Pb |
| --- | --- | --- | --- | --- | --- |
| 0.25 | 0.72 | 0.05 | 0.44 | 0.14 | 0.31 |
| 0.30 | 0.59 | 0.11 | 0.25 | 0.16 | 0.46 |
| 0.35 | 0.40 | 0.16 | 0.17 | 0.24 | 0.45 |
| 0.40 | 0.24 | 0.17 | 0.19 | 0.31 | 0.36 |
| 0.45 | 0.16 | 0.18 | 0.30 | 0.30 | 0.28 |
| 0.50 | 0.19 | 0.29 | 0.42 | 0.25 | 0.26 |
| 0.55 | 0.34 | 0.54 | 0.48 | 0.29 | 0.33 |
| 0.60 | 0.60 | 0.75 | 0.51 | 0.49 | 0.42 |
| 0.65 | 0.78 | 0.83 | 0.49 | 0.71 | 0.50 |
| 0.70 | 0.83 | 0.84 | 0.35 | 0.81 | 0.49 |
| 0.75 | 0.81 | 0.81 | 0.20 | 0.83 | 0.33 |

| Pair | Mean ELF where the density is least |
| --- | --- |
| Ir–O | 0.23 |
| Ga–O | 0.21 |
| Ir–Pb | 0.38 |
| Pb–O | 0.19 |
| Pb–Pb | 0.26 |

Its maxima above 0.6 that lie over 0.45 Å from every nucleus mark bonding pairs, lone pairs, or the closed outer shell of an anion or a cation. One this close to a heavy atom can lie inside its core. In a void with almost no density the function is unreliable. Those over 0.5 Å beyond the nearest atom's covalent radius aren't listed. This is the highest beside each site.

| Nearest site | ELF | Fractional position | Distance (Å) | Next nearest | Its distance (Å) |
| --- | --- | --- | --- | --- | --- |
| O12 | 0.89 | 0.500 0.333 0.146 | 0.60 | Pb3 | 2.05 |
| O10 | 0.88 | 0.389 0.146 0.812 | 0.60 | Pb3 | 2.08 |
| O8 | 0.88 | 0.444 0.625 0.292 | 0.59 | Pb3 | 2.12 |
| O6 | 0.88 | 0.056 0.854 0.917 | 0.60 | Ga2 | 1.98 |
| O11 | 0.87 | 0.750 0.354 0.646 | 0.64 | Ga1 | 1.59 |
| O4 | 0.87 | 0.583 0.833 0.188 | 0.54 | Pb3 | 2.08 |
| O7 | 0.87 | 0.306 0.625 0.750 | 0.61 | Ga1 | 1.49 |
| O3 | 0.87 | 0.083 0.375 0.396 | 0.57 | Pb1 | 1.89 |
| O1 | 0.87 | 0.889 0.729 0.604 | 0.57 | Pb2 | 1.75 |
| O2 | 0.86 | 0.083 0.812 0.333 | 0.62 | Pb1 | 1.99 |
| O9 | 0.86 | 0.889 0.062 0.062 | 0.60 | Ga2 | 1.40 |
| O5 | 0.86 | 0.028 0.396 0.938 | 0.61 | Pb1 | 1.95 |

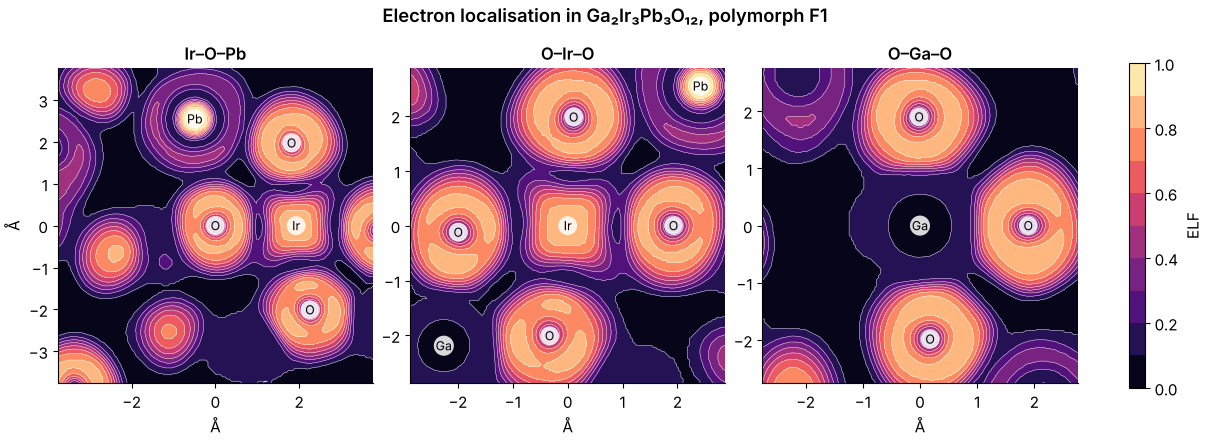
The electron localisation function of the valence electrons in planes through Ir–O–Pb, O–Ir–O and O–Ga–O. Atoms within 0.35 Å of a plane are labelled, and values inside their cores mean nothing. Any specks or ragged edges where the density is low are numerical noise.

VASP averages an electron's electrostatic energy in the smooth density over a small sphere round each nucleus. Between atoms of one element, a lower energy tends to bind the core electrons more tightly. It isn't a core level, which also feels exchange and correlation, and the true shape of the atom's own shells inside its sphere. So calculated core levels can split by more or less. These are VASP's values in eV, with the atoms in order of atomic number.

```
 average (electrostatic) potential at core
       1-118.4494       2-117.9221       3-118.2389       4-118.5543       5-117.9063
       6-117.6340       7-118.5542       8-118.6591       9-118.2649      10-118.5981
      11-118.4477      12-118.8709      13-114.5269      14-114.3312      15 -96.3231
      16 -96.7677      17 -96.7439      18 -54.7132      19 -54.6487      20 -54.7735
```

| Site | Energy at the core (eV) | Below the element's mean (eV) | Madelung potential of the Bader charges (V) | Of the nominal charges (V) |
| --- | --- | --- | --- | --- |
| Ga1 | -114.527 | +0.10 | -22.35 | -36.46 |
| Ga2 | -114.331 | -0.10 | -21.96 | -35.43 |
| Ir1 | -96.323 | -0.29 | -15.36 | -38.26 |
| Ir2 | -96.768 | +0.16 | -20.62 | -43.47 |
| Ir3 | -96.744 | +0.13 | -20.85 | -43.65 |
| Pb1 | -54.713 | 0.00 | -14.71 | -22.76 |
| Pb2 | -54.649 | -0.06 | -14.67 | -20.36 |
| Pb3 | -54.773 | +0.06 | -13.13 | -21.19 |
| O1 | -118.449 | +0.11 | +13.10 | +22.66 |
| O2 | -117.922 | -0.42 | +12.65 | +23.33 |
| O3 | -118.239 | -0.10 | +14.23 | +23.79 |
| O4 | -118.554 | +0.21 | +12.80 | +26.56 |
| O5 | -117.906 | -0.44 | +13.94 | +19.59 |
| O6 | -117.634 | -0.71 | +13.60 | +22.81 |
| O7 | -118.554 | +0.21 | +12.30 | +24.87 |
| O8 | -118.659 | +0.32 | +11.00 | +24.04 |
| O9 | -118.265 | -0.08 | +12.81 | +22.04 |
| O10 | -118.598 | +0.26 | +10.28 | +22.79 |
| O11 | -118.448 | +0.11 | +12.07 | +25.97 |
| O12 | -118.871 | +0.53 | +11.21 | +24.15 |

The Madelung potentials are Ewald sums over point charges at the other nuclei. A higher one binds electrons more tightly, but it leaves out the atom's own charge and the shapes of its neighbours, so it need not follow small shifts. Their energy, E = ½ Σ qV, is -10.17 eV per atom with the Bader charges and -35.27 with the nominal ones.
